# X-ray absorption at the K edges: PoPtO3, polymorph S1

The nominal charges in PoPtO3 are Po +2, Pt +4 and O -2.

At a K edge an X-ray lifts a 1s electron into the empty states that have p character at the same atom. The edge's place follows the atom's charge, and its shape the neighbours' arrangement, so it is a fingerprint of the site that needs no long-range order. An electron-loss spectrum at small angles has the same shape.

The hole pulls those states down, so it is put in. For each absorbing site a supercell is converged in r²SCAN at a cutoff of 450 eV, with the atoms held and one electron taken from that atom's 1s shell. With that density held, many more bands are found on a mesh at least as fine, and VASP sums the dipole transitions into the imaginary permittivity ε₂. It prints that multiplied by the factor CH_AMPLIFICATION, and the cross-section is σ = ωε₂V/c, with V the supercell's volume.

A transition's energy is the cost of making the hole, plus the empty level's own energy, which in a metal is counted from the Fermi level. That holds a constant of the absorber's PAW file, so only differences between crystals have meaning. The absorbing atom can have a fuller PAW file than the others, with its hole or without, so one supercell's energy and count of electrons can differ from one absorbing element to the next. The holes are made on sites that are picked to differ in the ground state's core levels and in neighbours, and each stands for the sites that are most like it in both. Quadrupole transitions, spin–orbit coupling, vibrations, multiplets and the hole's lifetime are left out.

Polymorph S1 has the space group Pnma and 20 atoms in its cell. Taken as metals: Pt3O4, Pt.

For reference, PoO2, Pt3O4 and Pt are relaxed in the same way and put through the same calculation. They made up the lowest mixture of competing phases at 0 K in the learned potential of the structure search. DFT may favour another mixture, so a sample that split could hold other phases, with other spectra.

## PoPtO3, polymorph S1

Within 0.02 Å its space group is Pnma, and its cell of 20 atoms has these vectors in Å, which fix x, y and z: a₁ = (4.5878, 0.0000, 0.0015); a₂ = (0.0000, 6.3352, 0.0000); a₃ = (-0.0028, 0.0000, 9.8902). Each atom's number in VASP's tables for this cell (a supercell has its own), its site and its fractional coordinates are:

```
  1 O1    0.34763 0.00000 0.60158
  2 O1    0.15232 0.00000 0.10159
  3 O1    0.65229 0.50000 0.39841
  4 O1    0.84775 0.50000 0.89842
  5 O2    0.76295 0.74006 0.66139
  6 O2    0.73705 0.25992 0.16144
  7 O2    0.23698 0.24004 0.33856
  8 O2    0.26300 0.75994 0.83854
  9 O2    0.23698 0.75996 0.33856
 10 O2    0.26300 0.24006 0.83854
 11 O2    0.76295 0.25994 0.66139
 12 O2    0.73705 0.74008 0.16144
 13 Pt1   0.00006 0.75001 0.99999
 14 Pt1   0.49992 0.24999 0.49996
 15 Pt1   0.00006 0.24999 0.99999
 16 Pt1   0.49992 0.75001 0.49996
 17 Po1   0.91985 0.00000 0.29470
 18 Po1   0.07981 0.50000 0.70524
 19 Po1   0.57989 0.00000 0.79466
 20 Po1   0.42025 0.50000 0.20524
```

| Site | Atoms in the cell | Neighbours (within 1.2 times either atom's nearest, as they are or scaled by covalent radii, with no atom but hydrogen between; a cation among anions lists only those) |
| --- | --- | --- |
| O1 | 4 | 2 Pt at 2.00 Å; 1 Po at 2.19 Å |
| O2 | 8 | 1 Pt at 2.00 Å; 2 Po at 2.15–2.27 Å |
| Pt1 | 4 | 4 O at 2.00 Å |
| Po1 | 4 | 5 O at 2.15–2.27 Å |

Its holes are made in a supercell of 80 atoms, in which a hole's images lie at least 11.2 Å away. The electron leaves the cell, whose charge a uniform background cancels.

With this electronic permittivity, from r²SCAN for independent particles, the images' energy is 0.213 eV.

```
  frequency dependent      REAL DIELECTRIC FUNCTION (independent particle, no local field effects) density-density
     E(ev)        X           Y           Z
  ------------------------------------------------
    0.000000    7.824184   10.420432    9.859159
```

Only the diagonal is shown and used.

A hole in O1's 1s shell, on a 3×3×2 mesh. The settings with the hole are below, and then the last cycles without it and with it.

```
ENCUT = 450
LREAL = Auto
NBANDS = 284
ISMEAR = 0
SIGMA = 0.03
METAGGA = R2SCAN
ICORELEVEL = 2
CLNT = 1
CLN = 1
CLL = 0
CLZ = 1
NELECT = 544.0

       N       E                     dE             d eps       ncg     rms          rms(c)
DAV:   8    -0.213079572816E+04    0.80641E-04   -0.18107E-03  6549   0.933E-02    0.116E-01
DAV:   9    -0.213079572090E+04    0.72581E-05   -0.16583E-04  3426   0.359E-02
   1 F= -.21307957E+04 E0= -.21307957E+04  d E =-.260394E-17
the core state eigenenergies are
   1-  1s   -513.6348

       N       E                     dE             d eps       ncg     rms          rms(c)
DAV:  12    -0.226346451845E+04   -0.28180E-03   -0.11693E-03  6018   0.778E-02    0.118E-01
DAV:  13    -0.226346448325E+04    0.35193E-04   -0.46716E-04  5703   0.737E-02
   1 F= -.22634645E+04 E0= -.22634645E+04  d E =-.204089E-11
```

The transitions use 960 bands on a 3×3×3 mesh, and are amplified 10000 times. These are VASP's rows round the strongest, with the energy in eV on its own scale and ε₂ along xx, yy and zz, cut of the off-diagonal columns, which aren't used:

```
    522.129147297608      0.724132762002      0.009590495496      0.476476907034
    522.149689879250      0.933365703026      0.012297129862      0.581405570142
    522.170232460893      1.067426011827      0.013826910236      0.600942858978
    522.190775042535      1.247116655783      0.017811368012      0.607736660830
    522.211317624178      1.611934280005      0.027226851433      0.704375530393
    522.231860205821      2.037938366810      0.039129857229      0.863453487428
    522.252402787463      2.201375348697      0.046413783168      0.945134858485
    522.272945369106      1.933778344083      0.044459040085      0.859317481562
    522.293487950748      1.371986142256      0.034326069283      0.646760072331
    522.314030532391      0.784145192665      0.021027065463      0.418660120288
    522.334573114033      0.360412534389      0.009957163822      0.263576673328
    522.355115695676      0.138576338999      0.003681810162      0.204650790675
    522.375658277318      0.054921065675      0.001782710767      0.225569242459
```

In the strongest row the mean of xx, yy and zz is 1.06, so before any further broadening σ = 522.3 eV × (1.06/10000) × 1150 Å³/(ħc = 1973.3 eV Å) = 3.24 Mb, as 1 Å² is 100 Mb. The table's scale differs from the bands' by a constant, and on theirs that row is at 7.55 eV.

With the PAW file's arbitrary constant, the hole changes the energy by (-2263.464) − (-2130.796) = -132.669 eV, and the lowest empty level is at 7.328 eV. So on the scale with that constant, which isn't the photon's energy, the transitions begin at -125.341 eV. This site stands for O1.

A hole in O2's 1s shell, on a 3×3×2 mesh. The settings with the hole are below, and then the last cycles without it and with it.

```
ENCUT = 450
LREAL = Auto
NBANDS = 284
ISMEAR = 0
SIGMA = 0.03
METAGGA = R2SCAN
ICORELEVEL = 2
CLNT = 1
CLN = 1
CLL = 0
CLZ = 1
NELECT = 544.0

       N       E                     dE             d eps       ncg     rms          rms(c)
DAV:   8    -0.213078373265E+04    0.11407E-03   -0.17756E-03  7197   0.104E-01    0.127E-01
DAV:   9    -0.213078373507E+04   -0.24202E-05   -0.17912E-04  3768   0.325E-02
   1 F= -.21307837E+04 E0= -.21307837E+04  d E =-.709619E-17
the core state eigenenergies are
   1-  1s   -513.0863

       N       E                     dE             d eps       ncg     rms          rms(c)
DAV:  13    -0.226390504443E+04   -0.15537E-03   -0.17293E-03  7494   0.108E-01    0.168E-01
DAV:  14    -0.226390504734E+04   -0.29183E-05   -0.33662E-04  4290   0.560E-02
   1 F= -.22639050E+04 E0= -.22639050E+04  d E =-.373367E-12
```

The transitions use 960 bands on a 3×3×3 mesh, and are amplified 10000 times. These are VASP's rows round the strongest, with the energy in eV on its own scale and ε₂ along xx, yy and zz, cut of the off-diagonal columns, which aren't used:

```
    522.972066542219      0.365438396499      0.604943702051      0.581068365290
    522.992567057255      0.325303081419      0.665835463375      0.622758145900
    523.013067572291      0.332724250439      0.798474431099      0.714449621796
    523.033568087326      0.378516471797      0.943866035223      0.827101296104
    523.054068602362      0.447712125611      1.026172475005      0.930062437136
    523.074569117397      0.518660886102      1.033098722029      1.002938462159
    523.095069632433      0.561102093207      1.006163781162      1.021812321324
    523.115570147469      0.550107732255      0.967363720272      0.967832732350
    523.136070662504      0.489544287200      0.901322919981      0.852334094334
    523.156571177540      0.417802919368      0.798499617133      0.716466968212
    523.177071692576      0.383573245277      0.682906226153      0.606382710068
    523.197572207611      0.403277589204      0.595691982189      0.536185684067
    523.218072722647      0.443507475141      0.560249090444      0.478073411179
```

In the strongest row the mean of xx, yy and zz is 0.863, so before any further broadening σ = 523.1 eV × (0.863/10000) × 1150 Å³/(ħc = 1973.3 eV Å) = 2.63 Mb, as 1 Å² is 100 Mb. The table's scale differs from the bands' by a constant, and on theirs that row is at 8.39 eV.

With the PAW file's arbitrary constant, the hole changes the energy by (-2263.905) − (-2130.784) = -133.121 eV, and the lowest empty level is at 7.499 eV. So on the scale with that constant, which isn't the photon's energy, the transitions begin at -125.622 eV. This site stands for O2.

## PoO2, a competing phase

Within 0.02 Å its space group is Pbca, and its cell of 24 atoms has these vectors in Å, which fix x, y and z: a₁ = (0.0000, 0.0000, -5.7168); a₂ = (0.0000, -5.7406, 0.0000); a₃ = (-10.8180, 0.0000, 0.0000). Each atom's number in VASP's tables for this cell (a supercell has its own), its site and its fractional coordinates are:

```
  1 O1    0.75035 0.21640 0.27957
  2 O1    0.25035 0.78360 0.72043
  3 O1    0.24870 0.71646 0.22130
  4 O1    0.74870 0.28354 0.77870
  5 O1    0.24870 0.28354 0.72130
  6 O1    0.74870 0.71646 0.27870
  7 O1    0.75035 0.78360 0.77957
  8 O1    0.25035 0.21640 0.22043
  9 O2    0.36556 0.40894 0.95205
 10 O2    0.86556 0.59106 0.04795
 11 O2    0.63514 0.90914 0.54839
 12 O2    0.13514 0.09086 0.45161
 13 O2    0.63514 0.09086 0.04839
 14 O2    0.13514 0.90914 0.95161
 15 O2    0.36556 0.59106 0.45205
 16 O2    0.86556 0.40894 0.54795
 17 Po1   0.46735 0.90477 0.36231
 18 Po1   0.96735 0.09523 0.63769
 19 Po1   0.53220 0.40444 0.13772
 20 Po1   0.03220 0.59556 0.86228
 21 Po1   0.53220 0.59556 0.63772
 22 Po1   0.03220 0.40444 0.36228
 23 Po1   0.46735 0.09523 0.86231
 24 Po1   0.96735 0.90477 0.13769
```

| Site | Atoms in the cell | Neighbours (within 1.2 times either atom's nearest, as they are or scaled by covalent radii, with no atom but hydrogen between; a cation among anions lists only those) |
| --- | --- | --- |
| O1 | 8 | 2 Po at 2.14–2.25 Å |
| O2 | 8 | 3 Po at 2.13–2.39 Å |
| Po1 | 8 | 5 O at 2.13–2.38 Å |

Its holes are made in a supercell of 96 atoms, in which a hole's images lie at least 11.5 Å away. The electron leaves the cell, whose charge a uniform background cancels.

With this electronic permittivity, from r²SCAN for independent particles, the images' energy is 0.286 eV.

```
  frequency dependent      REAL DIELECTRIC FUNCTION (independent particle, no local field effects) density-density
     E(ev)        X           Y           Z
  ------------------------------------------------
    0.000000    6.501013    6.088282    6.790848
```

Only the diagonal is shown and used.

A hole in O1's 1s shell, on a 2×2×2 mesh. The settings with the hole are below, and then the last cycles without it and with it.

```
ENCUT = 450
LREAL = Auto
NBANDS = 303
ISMEAR = 0
SIGMA = 0.03
METAGGA = R2SCAN
ICORELEVEL = 2
CLNT = 1
CLN = 1
CLL = 0
CLZ = 1
NELECT = 576.0

       N       E                     dE             d eps       ncg     rms          rms(c)
DAV:   8    -0.239691507279E+04    0.14425E-03   -0.85956E-04  6300   0.629E-02    0.486E-02
DAV:   9    -0.239691504227E+04    0.30518E-04   -0.16072E-04  2925   0.286E-02
   1 F= -.23969150E+04 E0= -.23969150E+04  d E =-.874494E-16
the core state eigenenergies are
   1-  1s   -512.3791

       N       E                     dE             d eps       ncg     rms          rms(c)
DAV:  18    -0.253074155034E+04   -0.19040E-03   -0.10869E-03  5370   0.645E-02    0.309E-01
DAV:  19    -0.253074157244E+04   -0.22105E-04   -0.63559E-05  3450   0.213E-02
   1 F= -.25307416E+04 E0= -.25307416E+04  d E =-.939587E-22
```

The transitions use 1140 bands on a 3×3×3 mesh, and are amplified 10000 times. These are VASP's rows round the strongest, with the energy in eV on its own scale and ε₂ along xx, yy and zz, cut of the off-diagonal columns, which aren't used:

```
    523.480027560509      0.367866795931      0.276465774673      0.437174303541
    523.500319396761      0.438132835486      0.327294491614      0.472777835708
    523.520611233013      0.521514850897      0.349302370610      0.539389743468
    523.540903069265      0.625148534820      0.346728598688      0.613176472887
    523.561194905517      0.758179628666      0.346516764452      0.698015491021
    523.581486741769      0.883372894771      0.364011980897      0.794320990628
    523.601778578021      0.920621581415      0.388772951208      0.863505100120
    523.622070414273      0.826408720938      0.408737824245      0.851808570938
    523.642362250525      0.653085479929      0.432621235623      0.765534973759
    523.662654086777      0.500883931659      0.468697205641      0.684502643702
    523.682945923029      0.424800303501      0.495784924591      0.668732276684
    523.703237759281      0.409580763910      0.483661634635      0.683588825134
    523.723529595533      0.412665649683      0.431868774137      0.652072703949
```

In the strongest row the mean of xx, yy and zz is 0.724, so before any further broadening σ = 523.6 eV × (0.724/10000) × 1420 Å³/(ħc = 1973.3 eV Å) = 2.73 Mb, as 1 Å² is 100 Mb. The table's scale differs from the bands' by a constant, and on theirs that row is at 8.90 eV.

With the PAW file's arbitrary constant, the hole changes the energy by (-2530.742) − (-2396.915) = -133.827 eV, and the lowest empty level is at 8.040 eV. So on the scale with that constant, which isn't the photon's energy, the transitions begin at -125.787 eV. This site stands for O1.

A hole in O2's 1s shell, on a 2×2×2 mesh. The settings with the hole are below, and then the last cycles without it and with it.

```
ENCUT = 450
LREAL = Auto
NBANDS = 303
ISMEAR = 0
SIGMA = 0.03
METAGGA = R2SCAN
ICORELEVEL = 2
CLNT = 1
CLN = 1
CLL = 0
CLZ = 1
NELECT = 576.0

       N       E                     dE             d eps       ncg     rms          rms(c)
DAV:  12    -0.239691704755E+04   -0.17029E-03   -0.17218E-03  5715   0.831E-02    0.731E-01
DAV:  13    -0.239691708106E+04   -0.33511E-04   -0.12847E-04  3285   0.370E-02
   1 F= -.23969171E+04 E0= -.23969171E+04  d E =-.138535E-18
the core state eigenenergies are
   1-  1s   -512.4728

       N       E                     dE             d eps       ncg     rms          rms(c)
DAV:  14    -0.253058700174E+04    0.17838E-03   -0.43028E-03  5565   0.114E-01    0.137E+00
DAV:  15    -0.253058697771E+04    0.24031E-04   -0.13541E-04  3750   0.295E-02
   1 F= -.25305870E+04 E0= -.25305870E+04  d E =-.562316E-20
```

The transitions use 1140 bands on a 3×3×3 mesh, and are amplified 10000 times. These are VASP's rows round the strongest, with the energy in eV on its own scale and ε₂ along xx, yy and zz, cut of the off-diagonal columns, which aren't used:

```
    529.574819472801      0.068248394410      0.057853363622      0.138670371102
    529.595182043011      0.094359853848      0.092849209992      0.197550106486
    529.615544613221      0.136420918464      0.162330538430      0.285111821189
    529.635907183431      0.248775484977      0.323434830239      0.503535097398
    529.656269753641      0.482546236335      0.635146219270      0.954695309629
    529.676632323851      0.792929021439      1.038951281864      1.556101103435
    529.696994894061      1.015635050454      1.319466839680      1.987019123750
    529.717357464271      1.008955430962      1.287078847640      1.963120402905
    529.737720034481      0.813849008676      0.993027072614      1.555637381894
    529.758082604691      0.603340730771      0.668923420747      1.102768482444
    529.778445174901      0.490823572592      0.474578726863      0.838215393409
    529.798807745111      0.454191066209      0.392970644448      0.735041533632
    529.819170315321      0.418076903060      0.338677149108      0.658567292020
```

In the strongest row the mean of xx, yy and zz is 1.44, so before any further broadening σ = 529.7 eV × (1.44/10000) × 1420 Å³/(ħc = 1973.3 eV Å) = 5.49 Mb, as 1 Å² is 100 Mb. The table's scale differs from the bands' by a constant, and on theirs that row is at 14.99 eV.

With the PAW file's arbitrary constant, the hole changes the energy by (-2530.587) − (-2396.917) = -133.670 eV, and the lowest empty level is at 7.958 eV. So on the scale with that constant, which isn't the photon's energy, the transitions begin at -125.712 eV. This site stands for O2.

## Pt3O4, a competing phase

Within 0.02 Å its space group is Pm-3n, and its cell of 14 atoms has these vectors in Å, which fix x, y and z: a₁ = (5.5806, 0.0000, 0.0000); a₂ = (0.0000, 5.5806, 0.0000); a₃ = (0.0000, 0.0000, 5.5806). Each atom's number in VASP's tables for this cell (a supercell has its own), its site and its fractional coordinates are:

```
  1 O1    0.25000 0.75000 0.75000
  2 O1    0.75000 0.75000 0.25000
  3 O1    0.75000 0.25000 0.75000
  4 O1    0.25000 0.25000 0.25000
  5 O1    0.75000 0.25000 0.25000
  6 O1    0.25000 0.25000 0.75000
  7 O1    0.75000 0.75000 0.75000
  8 O1    0.25000 0.75000 0.25000
  9 Pt1   0.00000 0.75000 0.50000
 10 Pt1   0.00000 0.25000 0.50000
 11 Pt1   0.50000 0.00000 0.25000
 12 Pt1   0.50000 0.00000 0.75000
 13 Pt1   0.25000 0.50000 0.00000
 14 Pt1   0.75000 0.50000 0.00000
```

| Site | Atoms in the cell | Neighbours (within 1.2 times either atom's nearest, as they are or scaled by covalent radii, with no atom but hydrogen between; a cation among anions lists only those) |
| --- | --- | --- |
| O1 | 8 | 3 Pt at 1.97 Å |
| Pt1 | 6 | 4 O at 1.97 Å |

Its holes are made in a supercell of 56 atoms, in which a hole's images lie at least 9.7 Å away. It has no gap, so the electron stays in the cell, at the Fermi level.

A hole in O1's 1s shell, on a 4×4×4 mesh. The settings with the hole are below, and then the last cycles without it and with it.

```
ENCUT = 450
LREAL = Auto
NBANDS = 242
ISMEAR = 0
SIGMA = 0.1
METAGGA = R2SCAN
ICORELEVEL = 2
CLNT = 1
CLN = 1
CLL = 0
CLZ = 1
NELECT = 433.0

       N       E                     dE             d eps       ncg     rms          rms(c)
DAV:  11    -0.145888804089E+04    0.75166E-04   -0.92696E-04  7137   0.994E-02    0.104E-01
DAV:  12    -0.145888806241E+04   -0.21513E-04   -0.24200E-04  5922   0.455E-02
   1 F= -.14588881E+04 E0= -.14587956E+04  d E =-.184937E+00
the core state eigenenergies are
   1-  1s   -513.7928

       N       E                     dE             d eps       ncg     rms          rms(c)
DAV:  16    -0.158556453177E+04    0.18976E-03   -0.22085E-05  3654   0.149E-02    0.609E-03
DAV:  17    -0.158556457085E+04   -0.39080E-04   -0.61860E-06  3537   0.958E-03
   1 F= -.15855646E+04 E0= -.15854744E+04  d E =-.180299E+00
```

The transitions use 660 bands on a 5×5×5 mesh, and are amplified 10000 times. These are VASP's rows round the strongest, with the energy in eV on its own scale and ε₂ along xx, yy and zz, cut of the off-diagonal columns, which aren't used:

```
    523.700172082635      0.534882039963      0.534882039963      0.534882039963
    523.720858571295      0.638343391765      0.638343391765      0.638343391765
    523.741545059955      0.742014888889      0.742014888889      0.742014888889
    523.762231548616      0.841401935774      0.841401935774      0.841401935774
    523.782918037276      0.956205724131      0.956205724131      0.956205724131
    523.803604525936      1.089052320207      1.089052320207      1.089052320207
    523.824291014597      1.188618119122      1.188618119122      1.188618119122
    523.844977503257      1.180762144880      1.180762144880      1.180762144880
    523.865663991917      1.049870318135      1.049870318135      1.049870318135
    523.886350480578      0.866507866826      0.866507866826      0.866507866826
    523.907036969238      0.725698839520      0.725698839520      0.725698839520
    523.927723457899      0.687136539256      0.687136539256      0.687136539256
    523.948409946559      0.746519572148      0.746519572148      0.746519572148
```

In the strongest row the mean of xx, yy and zz is 1.19, so before any further broadening σ = 523.8 eV × (1.19/10000) × 695 Å³/(ħc = 1973.3 eV Å) = 2.19 Mb, as 1 Å² is 100 Mb. The table's scale differs from the bands' by a constant, and on theirs that row is at 9.12 eV.

With the PAW file's arbitrary constant, the hole changes the energy by (-1585.474) − (-1458.796) = -126.679 eV, and the lowest empty level is at 6.032 eV, with the Fermi level at 6.005. So on the scale with that constant, which isn't the photon's energy, the transitions begin at -126.653 eV. This site stands for O1.

## Pt, a competing phase

Within 0.02 Å its space group is Fm-3m, and its cell of 1 atom has these vectors in Å, which fix x, y and z: a₁ = (0.0000, 1.9643, 1.9643); a₂ = (1.9643, 0.0000, 1.9643); a₃ = (1.9643, 1.9643, 0.0000). Each atom's number in VASP's tables for this cell (a supercell has its own), its site and its fractional coordinates are:

```
  1 Pt1   0.00000 0.00000 0.00000
```

| Site | Atoms in the cell | Neighbours (within 1.2 times either atom's nearest, as they are or scaled by covalent radii, with no atom but hydrogen between; a cation among anions lists only those) |
| --- | --- | --- |
| Pt1 | 1 | 12 Pt at 2.78 Å |

Its holes are made in a supercell of 27 atoms, in which a hole's images lie at least 8.3 Å away. It has no gap, so the electron stays in the cell, at the Fermi level.

## The spectra

Each is the mean over directions and sites, broadened by a Gaussian of 0.7 eV and a Lorentzian of 0.4 eV. Energies are counted from where the reference's curve first reaches half its greatest height. Two crystals' maxima need not be the same features. So the reference's whole curve is moved, in steps of 0.01 eV up to 4 either way, and scaled, until it fits the other best by least squares, leaving out the last 4 eV. The misfit is the root mean square of what is left, as a share of the curve's own, and the shift is given only where that is under 15%. Transitions are kept up to 20 eV above the lowest empty level, or until bands run out, so an edge with weak low states ends soon after its main peak. A charged cell's images would raise a tightly bound final state by their energy and lower a free one by as much, so they aren't corrected for. The error bar is the largest of the difference between two crystals' image energies, the fit's own uncertainty, taken as half the range of shifts whose misfit is within a tenth of the best, and the spectra's step of 0.05 eV. Pt's edge in PoPtO3 wasn't calculated. Po's edge in PoPtO3 wasn't calculated.

### O

The curves' zero, the half height of PoO2's, lies at -125.31 eV on the scale with the file's constant. The cross-sections are in Mb per atom.

| Energy (eV) | PoPtO3 (S1) | PoO2 | Pt3O4 |
| --- | --- | --- | --- |
| -4.35 | 0.00633 | 0.00616 | 0.00472 |
| -4.10 | 0.00752 | 0.00747 | 0.00603 |
| -3.85 | 0.00891 | 0.00897 | 0.00733 |
| -3.60 | 0.0104 | 0.0107 | 0.0086 |
| -3.35 | 0.012 | 0.0126 | 0.0101 |
| -3.10 | 0.014 | 0.0147 | 0.012 |
| -2.85 | 0.0163 | 0.0171 | 0.0146 |
| -2.60 | 0.0191 | 0.0201 | 0.0177 |
| -2.35 | 0.0226 | 0.0237 | 0.0221 |
| -2.10 | 0.0271 | 0.0284 | 0.0294 |
| -1.85 | 0.033 | 0.0346 | 0.0436 |
| -1.60 | 0.0414 | 0.0434 | 0.0687 |
| -1.35 | 0.054 | 0.057 | 0.104 |
| -1.10 | 0.0754 | 0.081 | 0.142 |
| -0.85 | 0.117 | 0.129 | 0.182 |
| -0.60 | 0.207 | 0.224 | 0.224 |
| -0.35 | 0.385 | 0.389 | 0.267 |
| -0.10 | 0.665 | 0.63 | 0.33 |
| +0.15 | 0.985 | 0.926 | 0.455 |
| +0.40 | 1.24 | 1.2 | 0.655 |
| +0.65 | 1.37 | 1.36 | 0.873 |
| +0.90 | 1.39 | 1.38 | 1.03 |
| +1.15 | 1.31 | 1.33 | 1.13 |
| +1.40 | 1.19 | 1.26 | 1.17 |
| +1.65 | 1.06 | 1.21 | 1.15 |
| +1.90 | 0.939 | 1.17 | 1.04 |
| +2.15 | 0.826 | 1.11 | 0.894 |
| +2.40 | 0.723 | 0.999 | 0.79 |
| +2.65 | 0.637 | 0.855 | 0.764 |
| +2.90 | 0.558 | 0.714 | 0.735 |
| +3.15 | 0.478 | 0.588 | 0.623 |
| +3.40 | 0.393 | 0.478 | 0.474 |
| +3.65 | 0.308 | 0.378 | 0.393 |
| +3.90 | 0.231 | 0.282 | 0.408 |
| +4.15 | 0.176 | 0.195 | 0.475 |
| +4.40 | 0.156 | 0.129 | 0.555 |
| +4.65 | 0.178 | 0.0905 | 0.629 |
| +4.90 | 0.245 | 0.0739 | 0.666 |
| +5.15 | 0.346 | 0.0719 | 0.665 |
| +5.40 | 0.45 | 0.0825 | 0.65 |
| +5.65 | 0.522 | 0.113 | 0.632 |
| +5.90 | 0.552 | 0.185 | 0.613 |
| +6.15 | 0.547 | 0.34 | 0.584 |
| +6.40 | 0.528 | 0.574 | 0.524 |
| +6.65 | 0.53 | 0.775 | 0.433 |
| +6.90 | 0.581 | 0.814 | 0.343 |
| +7.15 | 0.658 | 0.716 | 0.299 |
| +7.40 | 0.715 | 0.596 | 0.332 |
| +7.65 | 0.737 | 0.507 | 0.422 |
| +7.90 | 0.734 | 0.452 | 0.487 |
| +8.15 | 0.709 | 0.421 | 0.469 |
| +8.40 | 0.66 | 0.401 | 0.402 |
| +8.65 | 0.598 | 0.382 | 0.347 |
| +8.90 | 0.535 | 0.362 | 0.327 |
| +9.15 | 0.485 | 0.341 | 0.333 |
| +9.40 | 0.452 | 0.33 | 0.371 |
| +9.65 | 0.442 | 0.346 | 0.444 |
| +9.90 | 0.454 | 0.391 | 0.525 |
| +10.15 | 0.469 | 0.435 | 0.575 |
| +10.40 | 0.475 | 0.443 | 0.584 |
| +10.65 | 0.479 | 0.42 | 0.574 |
| +10.90 | 0.49 | 0.402 | 0.578 |
| +11.15 | 0.513 | 0.411 | 0.609 |
| +11.40 | 0.534 | 0.441 | 0.662 |
| +11.65 | 0.539 | 0.464 | 0.731 |
| +11.90 | 0.523 | 0.461 | 0.787 |
| +12.15 | 0.493 | 0.432 | 0.773 |
| +12.40 | 0.456 | 0.398 | 0.681 |
| +12.65 | 0.42 | 0.378 | 0.57 |
| +12.90 | 0.389 | 0.377 | 0.492 |
| +13.15 | 0.366 | 0.383 | 0.438 |
| +13.40 | 0.352 | 0.387 | 0.387 |
| +13.65 | 0.348 | 0.389 | 0.351 |
| +13.90 | 0.35 | 0.396 | 0.352 |
| +14.15 | 0.354 | 0.411 | 0.376 |
| +14.40 | 0.358 | 0.43 | 0.406 |
| +14.65 | 0.362 | 0.453 | 0.442 |
| +14.90 | 0.366 | 0.478 | 0.476 |
| +15.15 | 0.367 | 0.499 | 0.49 |
| +15.40 | 0.364 | 0.515 | 0.492 |
| +15.65 | 0.36 | 0.523 | 0.509 |
| +15.90 | 0.36 | 0.522 | 0.559 |
| +16.15 | 0.362 | 0.521 | 0.63 |
| +16.40 | 0.363 | 0.528 | 0.682 |
| +16.65 | 0.365 | 0.543 | 0.679 |
| +16.90 | 0.37 | 0.557 | 0.636 |
| +17.15 | 0.374 | 0.563 | 0.612 |
| +17.40 | 0.38 | 0.557 | 0.628 |
| +17.65 | 0.388 | 0.542 |  |
| +17.90 | 0.39 | 0.525 |  |
| +18.15 | 0.384 | 0.511 |  |
| +18.40 | 0.374 | 0.496 |  |

| Element | Phase | Reference | Up to five most prominent maxima, in eV (height in Mb) | Misfit to the reference (%) | Shift that aligns them (eV) |
| --- | --- | --- | --- | --- | --- |
| O | PoPtO3 (S1) | PoO2 | +0.8 (1.39), +7.7 (0.738), +11.6 (0.539) | 23.8 | shapes differ |
| O | PoO2 | PoO2 | +0.8 (1.39), +6.8 (0.82), +10.3 (0.445), +11.7 (0.467), +17.1 (0.563) | the reference |  |
| O | Pt3O4 | PoO2 | +1.5 (1.18), +5.0 (0.669), +7.9 (0.49), +12.0 (0.792), +16.5 (0.688) | 41.3 | shapes differ |

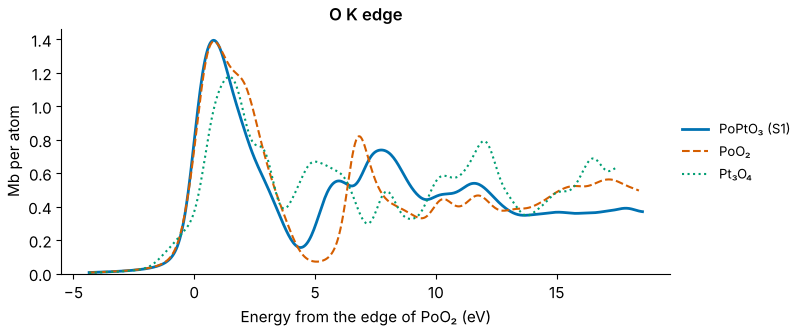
The K edges of a powder of PoPtO3 (S1) and of its competing phases, with a whole core hole, in r²SCAN. Lines are broadened by a Gaussian of 0.7 eV and a Lorentzian of 0.4 eV. The hole's lifetime isn't included, and would blur a heavy element's edge much more.

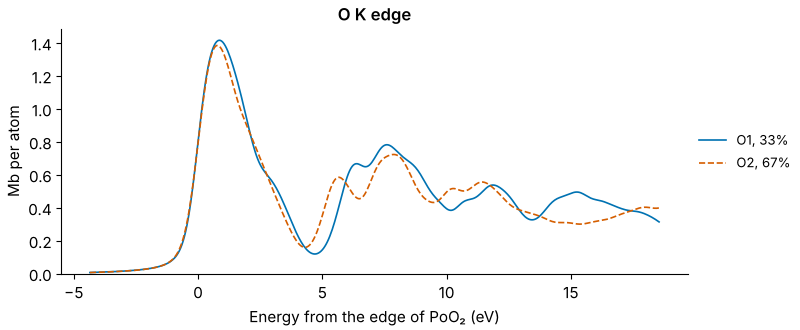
The K edges of single sites of PoPtO3 (S1), each with the share of the element's atoms that it stands for.

## Wall times

Each is the whole time from the start to the converged result. Like runs can differ several times over from one machine to another.

```
VASP, r²SCAN, ground state, a hole in O1's 1s and its K edge, PoPtO3 (S1), 80 atoms, 450 eV, 3×3×2 k-points, then 960 bands on 3×3×3: 14.4 min on 60 virtual CPU cores (Intel(R) Xeon(R) Processor)
VASP, r²SCAN, ground state, a hole in O2's 1s and its K edge, PoPtO3 (S1), 80 atoms, 450 eV, 3×3×2 k-points, then 960 bands on 3×3×3: 29.7 min on 60 virtual CPU cores (Intel(R) Xeon(R) Processor)
VASP, r²SCAN, ground state, a hole in O1's 1s and its K edge, PoO2, 96 atoms, 450 eV, 2×2×2 k-points, then 1140 bands on 3×3×3: 50.1 min on 60 virtual CPU cores (AMD EPYC)
VASP, r²SCAN, ground state, a hole in O2's 1s and its K edge, PoO2, 96 atoms, 450 eV, 2×2×2 k-points, then 1140 bands on 3×3×3: 23.9 min on 60 virtual CPU cores (Intel(R) Xeon(R) Processor)
VASP, r²SCAN, ground state, a hole in O1's 1s and its K edge, Pt3O4, 56 atoms, 450 eV, 4×4×4 k-points, then 660 bands on 5×5×5: 6.6 min on 60 virtual CPU cores (AMD EPYC)
```
